# Local structure and the atoms' vibrations: CaSm5Po4P3, polymorph S192

The nominal charges in CaSm5Po4P3 are Ca +2, Sm +3, Po -2 and P -3.

The potential here is PET-MAD (pet-mad-s v1.6.0), an open one that learned r²SCAN and covers these elements. It has no spin–orbit coupling, and no bar covers that. Po is given a mass of 208.98, and the heat and damage of radioactive decay are left out.

Total scattering and X-ray absorption fine structure see distances between atoms, blurred by vibration. Neighbours tend to move together, so the blur is less than their separate motions would give. For two atoms joined by the unit vector d, the mean square relative displacement is σ² = d·U₁·d + d·U₂·d − 2⟨(d·u₁)(d·u₂)⟩, where U is an atom's own mean square displacement and the last term is summed over all the phonons with their phases.

## Polymorph S192

The phonons are PET-MAD's, from a supercell of 208 atoms and a mesh of 12×8×6 wave vectors. Distances are those of its static structure, with no thermal expansion.

### Near contacts

Each row is a set of contacts that symmetry makes equal, in the first shell of its two elements. Two elements are listed if their shortest distance is within 1.25 times the larger of their nearest-neighbour distances. A shell ends at the widest gap in their distances that begins within 1.35 times the shortest. σ² is in Å². The last column is the share of the two atoms' separate motion at 300 K that their moving together removes.

| Pair | Length (Å) | In the primitive cell | σ² at 20 K | σ² at 100 K | σ² at 200 K | σ² at 300 K | σ² at 450 K | σ² at 600 K | Correlation |
| --- | --- | --- | --- | --- | --- | --- | --- | --- | --- |
| Ca–P | 2.877 | 1 | 0.0042 | 0.0048 | 0.0067 | 0.0092 | 0.0131 | 0.0172 | 51% |
| Ca–P | 2.899 | 1 | 0.0043 | 0.0049 | 0.0070 | 0.0095 | 0.0137 | 0.0180 | 49% |
| Ca–P | 2.902 | 1 | 0.0044 | 0.0051 | 0.0074 | 0.0102 | 0.0147 | 0.0194 | 48% |
| Ca–P | 2.915 | 1 | 0.0045 | 0.0053 | 0.0078 | 0.0108 | 0.0156 | 0.0204 | 45% |
| Ca–P | 2.952 | 1 | 0.0047 | 0.0055 | 0.0081 | 0.0112 | 0.0162 | 0.0213 | 43% |
| Ca–P | 2.965 | 1 | 0.0050 | 0.0061 | 0.0093 | 0.0130 | 0.0189 | 0.0249 | 41% |
| Ca–P | 2.977 | 1 | 0.0051 | 0.0061 | 0.0091 | 0.0128 | 0.0185 | 0.0244 | 45% |
| Ca–P | 2.985 | 1 | 0.0051 | 0.0063 | 0.0096 | 0.0135 | 0.0196 | 0.0259 | 39% |
| Ca–P | 3.035 | 1 | 0.0053 | 0.0065 | 0.0099 | 0.0140 | 0.0203 | 0.0268 | 34% |
| Sm–P | 2.656 | 1 | 0.0029 | 0.0033 | 0.0046 | 0.0063 | 0.0090 | 0.0119 | 69% |
| Sm–P | 2.672 | 1 | 0.0030 | 0.0034 | 0.0049 | 0.0067 | 0.0097 | 0.0127 | 65% |
| Sm–P | 2.686 | 1 | 0.0030 | 0.0035 | 0.0051 | 0.0071 | 0.0102 | 0.0134 | 62% |
| Sm–P | 2.688 | 1 | 0.0029 | 0.0034 | 0.0049 | 0.0067 | 0.0096 | 0.0126 | 63% |
| Sm–P | 2.719 | 1 | 0.0032 | 0.0039 | 0.0058 | 0.0081 | 0.0117 | 0.0155 | 60% |
| Sm–P | 2.720 | 1 | 0.0031 | 0.0039 | 0.0058 | 0.0081 | 0.0118 | 0.0155 | 59% |
| Sm–P | 2.722 | 1 | 0.0030 | 0.0036 | 0.0054 | 0.0075 | 0.0108 | 0.0142 | 62% |
| Sm–P | 2.742 | 1 | 0.0031 | 0.0038 | 0.0056 | 0.0078 | 0.0113 | 0.0148 | 62% |
| Sm–P | 2.766 | 1 | 0.0033 | 0.0043 | 0.0067 | 0.0094 | 0.0137 | 0.0180 | 53% |
| Sm–P | 2.766 | 1 | 0.0032 | 0.0040 | 0.0060 | 0.0084 | 0.0122 | 0.0161 | 59% |
| Sm–P | 2.774 | 1 | 0.0032 | 0.0042 | 0.0064 | 0.0090 | 0.0130 | 0.0171 | 57% |
| Sm–P | 2.776 | 1 | 0.0034 | 0.0045 | 0.0071 | 0.0100 | 0.0145 | 0.0192 | 52% |
| Sm–P | 2.788 | 1 | 0.0032 | 0.0042 | 0.0065 | 0.0091 | 0.0132 | 0.0174 | 54% |
| Sm–P | 2.791 | 1 | 0.0034 | 0.0044 | 0.0069 | 0.0097 | 0.0141 | 0.0186 | 53% |
| Sm–P | 2.817 | 1 | 0.0034 | 0.0046 | 0.0071 | 0.0101 | 0.0147 | 0.0194 | 51% |
| Sm–P | 2.825 | 1 | 0.0035 | 0.0044 | 0.0068 | 0.0096 | 0.0139 | 0.0183 | 57% |
| Sm–P | 2.838 | 1 | 0.0036 | 0.0047 | 0.0074 | 0.0105 | 0.0154 | 0.0203 | 48% |
| Sm–P | 2.840 | 1 | 0.0039 | 0.0053 | 0.0084 | 0.0120 | 0.0176 | 0.0233 | 45% |
| Sm–P | 2.841 | 1 | 0.0038 | 0.0049 | 0.0077 | 0.0109 | 0.0159 | 0.0210 | 50% |
| Sm–P | 2.851 | 1 | 0.0037 | 0.0050 | 0.0079 | 0.0112 | 0.0164 | 0.0217 | 49% |
| Sm–P | 2.856 | 1 | 0.0039 | 0.0055 | 0.0089 | 0.0127 | 0.0187 | 0.0247 | 46% |
| Sm–P | 2.924 | 1 | 0.0043 | 0.0065 | 0.0109 | 0.0157 | 0.0230 | 0.0305 | 33% |
| Sm–P | 2.935 | 1 | 0.0041 | 0.0060 | 0.0100 | 0.0144 | 0.0211 | 0.0280 | 39% |
| Sm–P | 2.989 | 1 | 0.0047 | 0.0074 | 0.0127 | 0.0184 | 0.0271 | 0.0360 | 22% |
| Ca–Po | 3.093 | 1 | 0.0029 | 0.0038 | 0.0060 | 0.0085 | 0.0124 | 0.0164 | 56% |
| Ca–Po | 3.163 | 1 | 0.0032 | 0.0043 | 0.0070 | 0.0101 | 0.0148 | 0.0195 | 49% |
| Ca–Po | 3.189 | 1 | 0.0034 | 0.0050 | 0.0085 | 0.0122 | 0.0180 | 0.0239 | 48% |
| Sm–Po | 3.021 | 1 | 0.0017 | 0.0026 | 0.0046 | 0.0068 | 0.0100 | 0.0133 | 63% |
| Sm–Po | 3.035 | 1 | 0.0017 | 0.0026 | 0.0045 | 0.0066 | 0.0097 | 0.0129 | 69% |
| Sm–Po | 3.050 | 1 | 0.0018 | 0.0028 | 0.0050 | 0.0073 | 0.0108 | 0.0143 | 57% |
| Sm–Po | 3.052 | 1 | 0.0018 | 0.0030 | 0.0053 | 0.0078 | 0.0115 | 0.0153 | 60% |
| Sm–Po | 3.055 | 1 | 0.0017 | 0.0027 | 0.0047 | 0.0068 | 0.0101 | 0.0134 | 60% |
| Sm–Po | 3.055 | 1 | 0.0018 | 0.0028 | 0.0049 | 0.0072 | 0.0106 | 0.0141 | 63% |
| Sm–Po | 3.059 | 1 | 0.0017 | 0.0027 | 0.0047 | 0.0068 | 0.0101 | 0.0134 | 61% |
| Sm–Po | 3.060 | 1 | 0.0018 | 0.0029 | 0.0051 | 0.0074 | 0.0110 | 0.0146 | 64% |
| Sm–Po | 3.069 | 1 | 0.0017 | 0.0027 | 0.0048 | 0.0070 | 0.0104 | 0.0138 | 61% |
| Sm–Po | 3.071 | 1 | 0.0018 | 0.0029 | 0.0051 | 0.0074 | 0.0110 | 0.0146 | 59% |
| Sm–Po | 3.075 | 1 | 0.0018 | 0.0030 | 0.0053 | 0.0077 | 0.0115 | 0.0152 | 60% |
| Sm–Po | 3.076 | 1 | 0.0018 | 0.0029 | 0.0051 | 0.0075 | 0.0111 | 0.0148 | 57% |
| Sm–Po | 3.077 | 1 | 0.0018 | 0.0030 | 0.0053 | 0.0077 | 0.0114 | 0.0152 | 58% |
| Sm–Po | 3.080 | 1 | 0.0018 | 0.0030 | 0.0053 | 0.0078 | 0.0115 | 0.0153 | 63% |
| Sm–Po | 3.092 | 1 | 0.0019 | 0.0031 | 0.0055 | 0.0081 | 0.0120 | 0.0159 | 59% |
| Sm–Po | 3.094 | 1 | 0.0019 | 0.0034 | 0.0061 | 0.0090 | 0.0133 | 0.0177 | 66% |
| Sm–Po | 3.094 | 1 | 0.0018 | 0.0029 | 0.0051 | 0.0075 | 0.0112 | 0.0148 | 59% |
| Sm–Po | 3.095 | 1 | 0.0019 | 0.0033 | 0.0059 | 0.0087 | 0.0130 | 0.0172 | 53% |
| Sm–Po | 3.100 | 1 | 0.0018 | 0.0030 | 0.0054 | 0.0079 | 0.0118 | 0.0156 | 53% |
| Sm–Po | 3.100 | 1 | 0.0018 | 0.0029 | 0.0051 | 0.0074 | 0.0110 | 0.0146 | 56% |
| Sm–Po | 3.104 | 1 | 0.0019 | 0.0032 | 0.0057 | 0.0083 | 0.0123 | 0.0164 | 65% |
| Sm–Po | 3.116 | 1 | 0.0019 | 0.0032 | 0.0058 | 0.0085 | 0.0126 | 0.0167 | 57% |
| Sm–Po | 3.117 | 1 | 0.0019 | 0.0032 | 0.0058 | 0.0085 | 0.0127 | 0.0168 | 54% |
| Sm–Po | 3.120 | 1 | 0.0019 | 0.0032 | 0.0057 | 0.0084 | 0.0124 | 0.0165 | 54% |
| Sm–Po | 3.123 | 1 | 0.0019 | 0.0032 | 0.0057 | 0.0084 | 0.0125 | 0.0166 | 62% |
| Sm–Po | 3.126 | 1 | 0.0020 | 0.0035 | 0.0063 | 0.0092 | 0.0137 | 0.0182 | 52% |
| Sm–Po | 3.133 | 1 | 0.0021 | 0.0037 | 0.0067 | 0.0099 | 0.0148 | 0.0196 | 45% |
| Sm–Po | 3.140 | 1 | 0.0020 | 0.0035 | 0.0064 | 0.0094 | 0.0139 | 0.0185 | 51% |
| Sm–Po | 3.151 | 1 | 0.0021 | 0.0037 | 0.0068 | 0.0100 | 0.0148 | 0.0197 | 45% |
| Sm–Po | 3.159 | 1 | 0.0021 | 0.0037 | 0.0068 | 0.0100 | 0.0148 | 0.0197 | 48% |
| Sm–Po | 3.170 | 1 | 0.0020 | 0.0036 | 0.0065 | 0.0096 | 0.0142 | 0.0189 | 54% |
| Sm–Po | 3.171 | 1 | 0.0022 | 0.0042 | 0.0078 | 0.0115 | 0.0171 | 0.0227 | 57% |
| Sm–Po | 3.172 | 1 | 0.0021 | 0.0039 | 0.0072 | 0.0106 | 0.0157 | 0.0209 | 44% |
| Sm–Po | 3.192 | 1 | 0.0022 | 0.0040 | 0.0074 | 0.0109 | 0.0162 | 0.0216 | 49% |
| Sm–Po | 3.195 | 1 | 0.0022 | 0.0041 | 0.0075 | 0.0111 | 0.0166 | 0.0220 | 43% |
| Sm–Po | 3.241 | 1 | 0.0024 | 0.0047 | 0.0086 | 0.0128 | 0.0190 | 0.0253 | 46% |

Where a shell is narrow, a measurement sees its thermal σ² and the static variance of its lengths added together. By kind, and split at any gap of over 0.2 Å, these are:

| Pair | Contacts in the primitive cell | Mean length (Å) | Static variance (Å²) | Thermal σ² at 20 K (Å²) | At 300 K | Range of lengths (Å) | Range of σ² at 300 K |
| --- | --- | --- | --- | --- | --- | --- | --- |
| Ca–P | 9 | 2.945 | 0.0023 | 0.0047 | 0.0116 | 2.877 to 3.035 | 0.0092 to 0.0140 |
| Sm–P | 24 | 2.791 | 0.0070 | 0.0035 | 0.0100 | 2.656 to 2.989 | 0.0063 to 0.0184 |
| Ca–Po | 3 | 3.148 | 0.0016 | 0.0032 | 0.0103 | 3.093 to 3.189 | 0.0085 to 0.0122 |
| Sm–Po | 36 | 3.107 | 0.0025 | 0.0019 | 0.0085 | 3.021 to 3.241 | 0.0066 to 0.0128 |

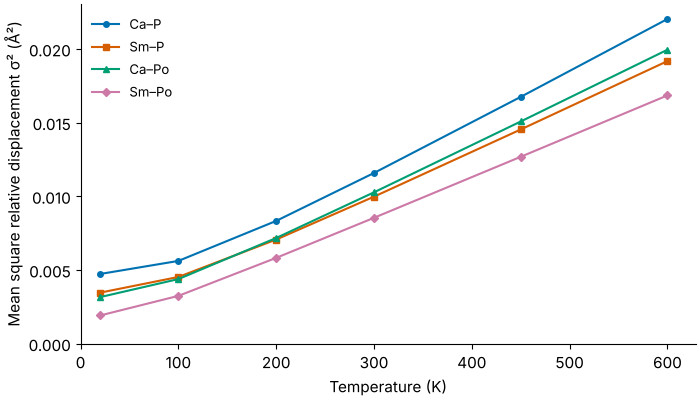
The mean σ² of each kind of near contact in S192. A stiff bond has a small value that rises slowly.

### Pair distribution

Every pair within 13.5 Å adds a Gaussian of variance σ² at its distance. With ρᵢⱼ(r) the pairs of two elements per Å and per atom, each counted from both of its atoms, ρ the atoms per Å³ and w an element's weight, G(r) = Σ wᵢ·wⱼ·ρᵢⱼ(r)/(⟨w⟩²·r) − 4πr·ρ. Here ρ = 1/28.368. For X-rays w is taken as the atomic number. At 300 K, in 1/Å²:

| r (Å) | X-rays |
| --- | --- |
| 1.20 | −0.53 |
| 1.30 | −0.58 |
| 1.40 | −0.62 |
| 1.50 | −0.66 |
| 1.60 | −0.71 |
| 1.70 | −0.75 |
| 1.80 | −0.80 |
| 1.90 | −0.84 |
| 2.00 | −0.89 |
| 2.10 | −0.93 |
| 2.20 | −0.97 |
| 2.30 | −1.02 |
| 2.40 | −1.06 |
| 2.50 | −1.08 |
| 2.60 | −0.91 |
| 2.70 | −0.60 |
| 2.80 | −0.53 |
| 2.90 | −0.03 |
| 3.00 | 2.87 |
| 3.10 | 4.89 |
| 3.20 | 2.26 |
| 3.30 | −0.39 |
| 3.40 | −1.31 |
| 3.50 | −1.47 |
| 3.60 | −1.36 |
| 3.70 | −1.10 |
| 3.80 | −0.67 |
| 3.90 | 0.22 |
| 4.00 | 1.73 |
| 4.10 | 3.01 |
| 4.20 | 2.92 |
| 4.30 | 1.71 |
| 4.40 | 0.40 |
| 4.50 | −0.45 |
| 4.60 | −0.83 |
| 4.70 | −0.95 |
| 4.80 | −0.91 |
| 4.90 | −0.68 |
| 5.00 | −0.43 |
| 5.10 | −0.30 |
| 5.20 | −0.14 |
| 5.30 | −0.06 |
| 5.40 | −0.38 |
| 5.50 | −1.04 |
| 5.60 | −1.58 |
| 5.70 | −1.75 |
| 5.80 | −1.69 |
| 5.90 | −1.58 |
| 6.00 | −1.25 |
| 6.10 | −0.86 |
| 6.20 | −0.66 |
| 6.30 | −0.13 |
| 6.40 | 0.99 |
| 6.50 | 2.21 |
| 6.60 | 2.79 |
| 6.70 | 2.54 |
| 6.80 | 1.95 |
| 6.90 | 1.42 |
| 7.00 | 1.26 |
| 7.10 | 1.72 |
| 7.20 | 2.33 |
| 7.30 | 2.19 |
| 7.40 | 1.10 |
| 7.50 | −0.28 |
| 7.60 | −1.38 |
| 7.70 | −2.15 |
| 7.80 | −2.68 |
| 7.90 | −2.98 |
| 8.00 | −2.96 |

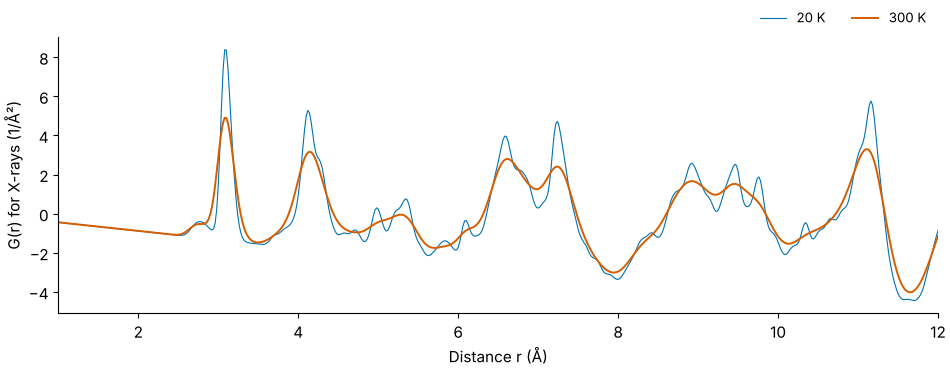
The reduced pair distribution function of S192 at 20 and 300 K, weighted for X-rays. The peaks' widths come from harmonic vibration alone, with no instrument's blur.

### Kinetic energies and isotopes

An atom's kinetic energy K is half of its share of every mode's energy, and its mean force constant is its mass times its mean square angular frequency. K exceeds the classical 3kT/2 by an amount that, when hot, goes as the force constant over the mass, so among one element's sites the stiffest draws the heavy isotopes most. Modes too soft to count elsewhere are given their classical energy here. For a nominal isotope one unit heavier than the element's mean mass m, whether or not it has one, ln β = (K/kT − 3/2)/(m + 1), to first order in the mass. For the first site below at 300 K that is (42.568/25.852 − 1.5)/(30.97 + 1) = 4.58×10⁻³. Between two phases at equilibrium the difference of their 1000 ln β is the vibrational part of the fractionation, per thousand. In the heaviest elements the nucleus's size matters more.

| Element | Atoms | Nearest neighbour (Å) | K at 20 K (meV) | K at 300 K | K at 600 K | Force constant (N/m) | 1000 ln β at 300 K | At 600 K |
| --- | --- | --- | --- | --- | --- | --- | --- | --- |
| P | 1 | 2.656 | 20.663 | 42.568 | 79.482 | 95 | 4.58 | 1.17 |
| P | 1 | 2.766 | 19.012 | 42.009 | 79.195 | 81 | 3.91 | 0.99 |
| P | 1 | 2.672 | 20.624 | 42.554 | 79.476 | 95 | 4.57 | 1.16 |
| P | 1 | 2.742 | 19.700 | 42.187 | 79.285 | 85 | 4.12 | 1.05 |
| P | 1 | 2.722 | 19.750 | 42.240 | 79.314 | 87 | 4.19 | 1.06 |
| P | 1 | 2.791 | 18.426 | 41.778 | 79.076 | 75 | 3.63 | 0.92 |
| Ca | 1 | 2.877 | 16.093 | 41.103 | 78.731 | 75 | 2.19 | 0.55 |
| Ca | 1 | 2.902 | 15.475 | 40.939 | 78.648 | 70 | 2.04 | 0.51 |
| Sm | 1 | 2.766 | 8.732 | 39.520 | 77.929 | 89 | 0.19 | 0.05 |
| Sm | 1 | 2.720 | 8.721 | 39.520 | 77.929 | 89 | 0.19 | 0.05 |
| Sm | 1 | 2.688 | 8.867 | 39.559 | 77.949 | 94 | 0.20 | 0.05 |
| Sm | 1 | 2.686 | 8.403 | 39.478 | 77.908 | 84 | 0.18 | 0.04 |
| Sm | 1 | 2.766 | 8.567 | 39.505 | 77.921 | 87 | 0.19 | 0.05 |
| Sm | 1 | 2.656 | 9.352 | 39.665 | 78.003 | 107 | 0.23 | 0.06 |
| Sm | 1 | 2.742 | 9.035 | 39.561 | 77.950 | 94 | 0.20 | 0.05 |
| Sm | 1 | 2.722 | 8.863 | 39.556 | 77.947 | 93 | 0.20 | 0.05 |
| Sm | 1 | 2.672 | 8.909 | 39.576 | 77.957 | 96 | 0.20 | 0.05 |
| Sm | 1 | 2.719 | 8.114 | 39.425 | 77.881 | 78 | 0.17 | 0.04 |
| Po | 1 | 3.077 | 7.014 | 39.232 | 77.784 | 75 | not calculated | not calculated |
| Po | 1 | 3.055 | 7.443 | 39.303 | 77.820 | 87 | not calculated | not calculated |
| Po | 1 | 3.035 | 7.673 | 39.331 | 77.833 | 92 | not calculated | not calculated |
| Po | 1 | 3.021 | 6.867 | 39.250 | 77.793 | 79 | not calculated | not calculated |
| Po | 1 | 3.050 | 7.218 | 39.271 | 77.803 | 82 | not calculated | not calculated |
| Po | 1 | 3.055 | 6.817 | 39.219 | 77.777 | 73 | not calculated | not calculated |
| Po | 1 | 3.059 | 7.376 | 39.291 | 77.813 | 85 | not calculated | not calculated |
| Po | 1 | 3.076 | 7.618 | 39.324 | 77.830 | 91 | not calculated | not calculated |

## Limits

The motion is harmonic, so the peaks are symmetric. These values have no error bar of their own. For these phonons DFT's structure of S192 was relaxed afresh in PET-MAD, which changed it by −8.8% in volume and up to 0.17 Å in an atom's place. The phonons are those of the result, which can differ from the search's structure too. No separate long-range electric term is added to the phonons, so the splitting of longitudinal from transverse optical modes is missing at Γ and rough near it. No neutron scattering length is tabulated for Po in pymatgen, so no G(r) is given for neutrons.
